# The statistical mechanics of CsRbAgBrF2

The nominal charges in CsRbAgBrF2 are Cs +1, Rb +1, Ag +1, Br -1 and F -1. This works out the orderings within each of its polymorphs, which polymorph is lowest at each temperature, and whether it would split into other compounds. These energies come from a learned interatomic potential, not from DFT, and are for static structures at zero pressure. Heights are in meV per atom above the lowest state that the search found. A structure is given by its space group, its conventional cell in Å and degrees, and one atom of each site, with its Wyckoff position and fractional coordinates. Wave vectors and meshes refer to the primitive cell that was calculated, which isn't always the one printed. An atom's neighbours are those within 1.2 times the distance of its nearest, with each distance scaled by the two atoms' covalent radii, and any within the sum of those radii.

## Exchanges

The energy in eV to exchange two atoms and relax, from the cheapest to the dearest exchange tried:
In S1, in a cell of 36 atoms: F with Br, 0.84 to 1.09; Rb with Ag, 1.48 to 1.59; Rb with Cs, 0.17 to 0.20; Ag with Cs, 0.88 to 1.48.
In S106, in a cell of 36 atoms: F with Br, 1.01 to 1.33; Rb with Ag, 0.91 to 1.16; Rb with Cs, 0.12; Ag with Cs, 0.79 to 1.39.
In S107, in a cell of 36 atoms: F with Br, 1.07 to 1.44; Rb with Ag, 1.08 to 1.15; Rb with Cs, 0.11 to 0.12; Ag with Cs, 0.79 to 1.42.
In S117, in a cell of 54 atoms: F with Br, 0.71 to 1.28; Rb with Ag, 0.92 to 1.02; Rb with Cs, 0.10 to 0.11; Ag with Cs, 0.93 to 1.24.
In S130, in a cell of 36 atoms: F with Br, 1.05 to 1.31; Rb with Ag, 0.93 to 1.08; Rb with Cs, 0.08; Ag with Cs, 0.73 to 1.42.
In S131, in a cell of 36 atoms: F with Br, 0.97 to 1.21; Rb with Ag, 0.92 to 1.08; Rb with Cs, 0.08; Ag with Cs, 0.73 to 1.44.
In S132, in a cell of 48 atoms: F with Br, 1.04 to 1.39; Rb with Ag, 0.80 to 1.14; Rb with Cs, 0.08 to 0.12; Ag with Cs, 1.28 to 1.47.
In S137, in a cell of 48 atoms: F with Br, 0.75 to 1.28; Rb with Ag, 0.72 to 1.03; Rb with Cs, -0.10 to 0.13; Ag with Cs, 0.57 to 1.20.
In S139, in a cell of 48 atoms: F with Br, 0.74 to 1.21; Rb with Ag, 0.78 to 1.05; Rb with Cs, 0.00 to 0.13; Ag with Cs, 0.65 to 1.22.
In S142, in a cell of 48 atoms: F with Br, 0.87 to 1.22; Rb with Ag, 0.76 to 1.05; Rb with Cs, 0.00 to 0.12; Ag with Cs, 0.77 to 1.26.
In S143, in a cell of 48 atoms: F with Br, 0.86 to 1.14; Rb with Ag, 0.85 to 1.20; Rb with Cs, 0.00 to 0.14; Ag with Cs, 0.84 to 1.36.
In S150, in a cell of 48 atoms: F with Br, 1.13 to 1.49; Rb with Ag, 0.84 to 1.16; Rb with Cs, 0.00 to 0.14; Ag with Cs, 0.99 to 1.37.
In S2716, in a cell of 36 atoms: F with Br, -0.34 to 0.60; Rb with Ag, -0.12 to 0.81; Rb with Cs, -0.13 to 0.18; Ag with Cs, -0.10 to 0.63.

## Framework F1

Framework F1 was taken from state S1. In its cell of 36 atoms, Rb, Ag and Cs share sites, which gives 17153136 arrangements. With the shared sites taken as alike it has space group Pmmn, and 6 symmetry operations map the cell on itself. 1852 distinct ones were relaxed. A lattice cluster expansion proposed most of them, by importance sampling, but every energy is the potential's own. In 1619 the atoms left the framework as they relaxed. Most random orderings don't keep this framework.

At 900 K, kT = 0.07756 eV. For F1, the 10 largest terms g exp(−ΔE/kT), with ΔE in eV for the cell of 36 atoms above its lowest ordering, and g the number of arrangements that an ordering stands for:
1 × exp(−0.0000/0.07756) = 1
6 × exp(−0.1732/0.07756) = 0.6428
6 × exp(−0.1900/0.07756) = 0.5175
6 × exp(−0.1918/0.07756) = 0.5057
6 × exp(−0.1945/0.07756) = 0.4888
6 × exp(−0.1949/0.07756) = 0.4863
6 × exp(−0.1985/0.07756) = 0.4643
6 × exp(−0.2010/0.07756) = 0.4492
6 × exp(−0.2462/0.07756) = 0.2509
6 × exp(−0.3274/0.07756) = 0.08808
The other 1842 orderings add 2.738.
Z = 7.632, so F = −kT ln Z = -0.1576 eV for the cell, or -4.38 meV/atom. The mean ΔE is 0.2420 eV, so S = ln Z + ⟨ΔE⟩/kT = 2.032 + 3.120 = 5.152 k for the cell, against ln 17153136 = 16.658 k for a random arrangement.

The lowest ordering of F1:
Pmmn (origin choice 1); a 4.311, b 6.594, c 10.505, α 90.0, β 90.0, γ 90.0
Cs 2b 0.500 0.000 0.778
Rb 2a 0.000 0.000 0.445
Ag 2b 0.000 0.500 0.810
Br 2a 0.500 0.500 0.946
F 4e 0.000 0.257 0.648
Cs has 8 Br/F at 3.06–3.74 Å; Rb has 6 F at 2.72–2.86 Å; Ag has 4 Br/F at 2.34–2.59 Å.
Volume 24.89 Å³/atom. Energy 0.0 meV/atom.

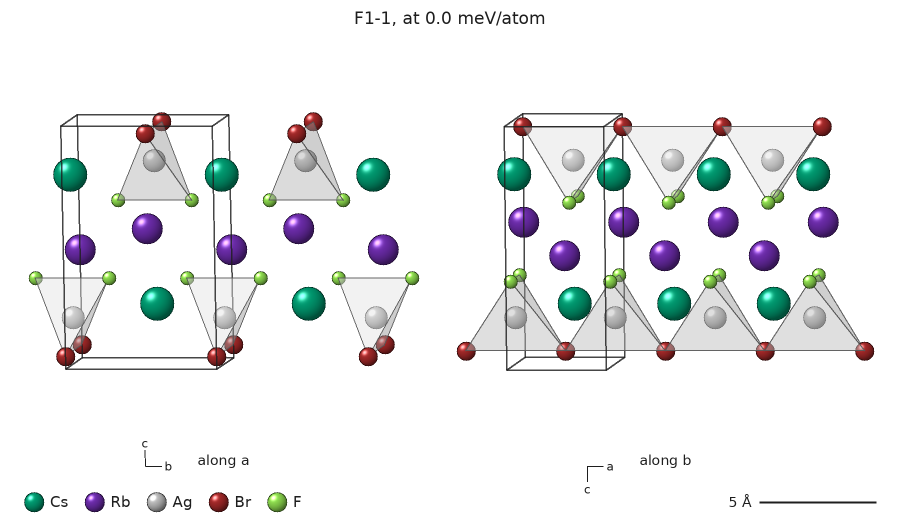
F1-1, at 0.0 meV/atom, seen along a (left) and along b (right), with its conventional cell outlined. Polyhedra are drawn round Ag, and the bonds of Cs and Rb are left out.

The special quasirandom structure of F1, relaxed:
P1; a 8.229, b 11.046, c 11.420, α 73.2, β 87.1, γ 80.1
Cs 0.881 0.471 0.849
Cs 0.556 0.540 0.168
Cs 0.562 0.251 0.006
Cs 0.381 0.133 0.382
Cs 0.848 0.267 0.411
Cs 0.840 0.778 0.219
Rb 0.343 0.565 0.769
Rb 0.827 0.811 0.844
Rb 0.269 0.259 0.701
Rb 0.112 0.225 0.101
Rb 0.240 0.804 0.996
Rb 0.060 0.542 0.475
Ag 0.057 0.842 0.549
Ag 0.125 0.494 0.186
Ag 0.320 0.797 0.343
Ag 0.625 0.493 0.552
Ag 0.459 0.870 0.693
Ag 0.809 0.194 0.751
Br 0.149 0.982 0.687
Br 0.923 0.047 0.966
Br 0.443 0.954 0.139
Br 0.546 0.768 0.509
Br 0.028 0.978 0.333
Br 0.626 0.072 0.647
F 0.020 0.678 0.695
F 0.352 0.480 0.570
F 0.619 0.385 0.760
F 0.222 0.352 0.890
F 0.996 0.651 0.036
F 0.523 0.714 0.878
F 0.805 0.348 0.123
F 0.360 0.348 0.168
F 0.755 0.537 0.369
F 0.210 0.676 0.247
F 0.142 0.348 0.369
F 0.942 0.347 0.634
Cs has 5 to 7 Br/F at 2.69–3.99 Å (uncounted ones from 3.57); Rb has 5 or 6 Br/F at 2.59–3.68 Å (uncounted ones from 3.26); Ag has 3 or 4 Br/F at 2.14–2.89 Å (uncounted ones from 2.43).
Volume 27.19 Å³/atom. Energy +81.9 meV/atom.

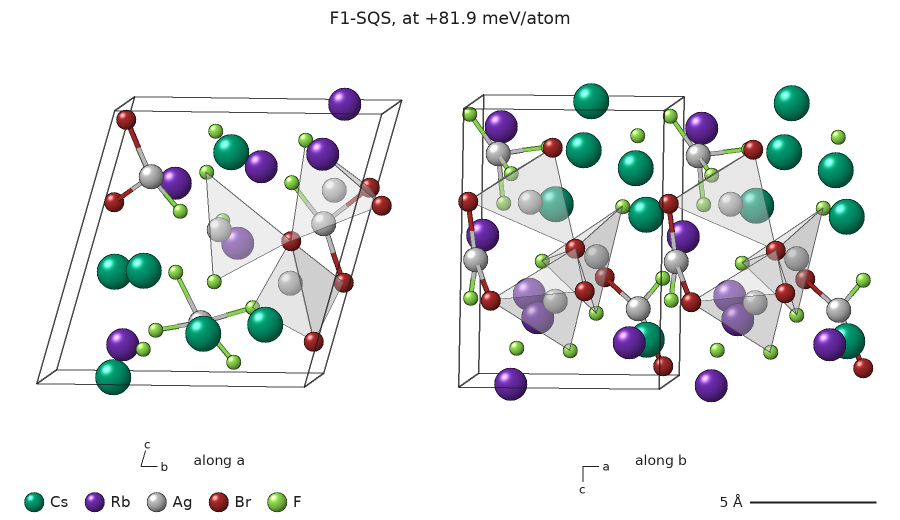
F1-SQS, at +81.9 meV/atom, seen along a (left) and along b (right), with its conventional cell outlined. Polyhedra are drawn round Ag where four to nine neighbours enclose it, and the bonds of Cs and Rb are left out.

## Competing phases

485 phases of these elements were relaxed in the same potential. They are known or predicted structures, some with an element swapped. The lowest mixture of them with the composition CsRbAgBrF2, by shares of the atoms, with formation energies in eV per atom:
0.3333 of AgBr (Fm-3m), -0.4620
0.3333 of CsF (Fm-3m), -2.8438
0.3333 of RbF (Fm-3m), -2.8593
The mixture's formation energy is -2.0550 and that of the lowest state of CsRbAgBrF2 is -2.0309 eV per atom, so the crystal lies 24.1 meV/atom above the mixture at 0 K, without zero-point energy. At 0 K in this potential, CsRbAgBrF2 is unstable against decomposition into AgBr, CsF and RbF. A competing phase that the list lacks would raise that height.

Other phases, with the space group that each started in, its formation energy in eV per atom and its height in meV per atom above that mixture's plane, which isn't unique, as the mixture has fewer phases than elements:
CsAgBr2 (Cmcm) -1.271, 0
Ag (Fm-3m) 0.000, 0
Ag (P63/mmc) 0.001, +2
Cs2AgBr3 (Pnma) -1.539, +2
Cs5RbF6 (C2/m) -2.842, +4
Ag (P63/mmc) 0.004, +4
CsRb5F6 (C2/m) -2.852, +5
CsRb4F5 (C2/m) -2.851, +5
Cs4RbF5 (I4/m) -2.842, +5
CsAgBr2 (P4/nmm) -1.266, +5
CsRbF2 (R-3m) -2.846, +6
Cs2RbF3 (Immm) -2.842, +7
Cs3RbF4 (Cmmm) -2.840, +7
CsRb2F3 (Immm) -2.846, +8
Cs5Rb3F8 (R-3m) -2.842, +8
CsAg2Br3 (Pnma) -0.979, +23
CsAg2Br3 (Cmcm) -0.979, +23
CsBr (Pm-3m) -2.058, +23
Cs3BrF2 (Immm) -2.558, +32
Cs2Rb3F5 (C2/m) -2.815, +38
CsBr (Fm-3m) -2.040, +40
Cs2Ag3Br5 (Ibam) -1.069, +40
AgBr (P63mc) -0.421, +41
Rb2Ag3Br5 (C2/m) -1.069, +47
Cs5BrF4 (C2/m) -2.642, +50
Rb2AgBr3 (Pnma) -1.501, +50
Cs6BrF5 (C2/m) -2.665, +51
Cs2BrF (P4/nmm) -2.409, +53
RbAgBr2 (Cmcm) -1.225, +54
Cs4BrF3 (P-3m1) -2.599, +54
Cs4RbBr5 (Immm) -2.029, +54
Rb3BrF2 (Immm) -2.550, +55
Cs3Br2F (Cmcm) -2.280, +55
Rb5AgF6 (C2/m) -2.531, +56
Cs3RbBr4 (Cmmm) -2.027, +58
RbF (Pm-3m) -2.801, +58
Cs2RbBr3 (P-3m1) -2.025, +60
Rb4AgF5 (I4) -2.471, +62
Cs3AgF4 (Immm) -2.376, +64
Cs5Rb3Br8 (R-3m) -2.022, +64
Cs3Rb2Br5 (C2/m) -2.021, +66
Cs3Rb2Br5 (Cm) -2.021, +66
RbAgBr2 (C2/m) -1.212, +66
RbAg3Br4 (I-42m) -0.803, +67
Cs5Br4F (I4) -2.165, +68
RbAg2Br3 (Cmcm) -0.938, +69
Cs5AgF6 (C2/m) -2.505, +69
CsRbBr2 (R-3m) -2.019, +69
Rb5BrF4 (C2/m) -2.637, +69
Rb6BrF5 (C2/m) -2.662, +70
Cs4AgF5 (I4) -2.449, +72
CsF (Pm-3m) -2.770, +74
Rb3AgF4 (Pmn21) -2.375, +76
CsRb2Br3 (P-3m1) -2.013, +78
RbAgBr2 (P4/nmm) -1.199, +80
Rb2BrF (P4/nmm) -2.395, +82
Ag3Br2F (Cmc21) -0.633, +84
CsRb3Br4 (Cmmm) -2.008, +84
CsRb4Br5 (Immm) -2.007, +86
CsRb5Br6 (C2/m) -2.007, +87
Cs2AgF3 (C2/c) -2.214, +90
Cs5AgBr6 (C2/m) -1.720, +91
RbBr (Fm-3m) -2.004, +92
Rb2AgF3 (P-3m1) -2.221, +93
Rb2AgF3 (C2) -2.218, +96
Ag2F (P-3m1) -0.715, +102
Cs3Ag2Br6 (I4/mmm) -1.283, +104
Rb2AgF3 (Cmcm) -2.209, +105
Cs2AgF3 (Cmcm) -2.196, +108
Cs2Rb3Br5 (C2/m) -1.981, +109
RbBr (Pm-3m) -1.986, +110
Cs2AgF3 (Pnma) -2.194, +110
Ag4Br3F (Pmn21) -0.542, +110
Cs2AgF3 (P-3m1) -2.192, +112
Rb2AgF3 (Pnma) -2.200, +115
Rb5Br4F (I4) -2.132, +117
Rb6Br5F (C2/m) -2.106, +118
Ag5Br6 (C2/m) -0.386, +118
Rb4AgBr5 (I4) -1.651, +118
Ag5Br4F (R3m) -0.495, +120
Ag5Br2F3 (C2/m) -0.799, +121
Ag2Br (C2/m) -0.187, +121
Rb5AgBr6 (C2/m) -1.702, +122
RbAgF2 (I41/amd) -1.921, +122
Rb3Br2F (C2/c) -2.227, +123
Cs2AgF4 (Cmce) -2.201, +124
Rb4Br3F (P2/c) -2.160, +126
CsAg6Br8 (R-3) -0.582, +127
CsAgF2 (I41/amd) -1.906, +128
Cs3AgF5 (P4/mbm) -2.304, +136
Cs2Ag2Br5 (P4/mmm) -1.095, +137
RbAg6Br8 (R-3) -0.571, +140
CsRbBr2 (Cmcm) -1.944, +144
Cs2AgF4 (I4/mmm) -2.179, +146
Ag2BrF (Cmce) -0.696, +148
RbAg2F3 (Pmmn) -1.621, +149
Cs3Ag2F6 (I4/mmm) -2.069, +150
Ag3BrF2 (Pmmn) -0.820, +151
Ag5F2 (C2/m) -0.547, +153
CsRb2Br3 (Immm) -1.938, +153
Cs3Ag2F7 (Ccce) -2.080, +158
Rb2AgF4 (I4/mmm) -2.173, +161
Rb3Ag2Br6 (I4/mmm) -1.234, +162
Cs2AgBr4 (I4/mmm) -1.290, +162
Cs3Ag2Br7 (I4/mmm) -1.185, +164
Rb2AgF4 (P21/c) -2.166, +168
Cs2AgF4 (P21/c) -2.155, +171
Rb3Ag2F6 (I4/mmm) -2.052, +176
Ag5BrF4 (I4/m) -0.896, +177
Rb2AgF4 (I4/mmm) -2.155, +180
CsAgBr3 (I4/mmm) -1.022, +180
Ag6BrF5 (P-1) -0.916, +182
CsAgBr3 (Pm-3m) -1.016, +186
CsAgBr3 (Amm2) -1.016, +186
Rb2Ag2Br5 (P4/mmm) -1.052, +188
CsRbAg2F5 (P4/mmm) -1.896, +188
Ag3Br4 (C2/m) -0.336, +192
Rb3Ag2F7 (I4/mmm) -2.055, +192
Cs2Ag2F5 (P4/mmm) -1.889, +192
Cs3Ag3Br8 (P-1) -1.029, +192
Ag4BrF3 (Cmmm) -0.840, +194
Ag3F2 (C2/m) -0.785, +196
Ag4F3 (Cm) -0.853, +198
Cs4Ag3F10 (I4/mmm) -2.000, +203
CsAgF3 (I4/mcm) -1.907, +211
CsAgF3 (P4/mbm) -1.907, +211
Rb3Ag4Br9 (R32) -0.921, +211
Ag3Br4 (I41/amd) -0.315, +213
Rb2Ag2F5 (P4/mmm) -1.871, +217
Cs2AgBr4 (Pnma) -1.232, +221
Cs4AgBr7 (C2/m) -1.395, +223
Rb3Ag2Br7 (I4/mmm) -1.130, +226
Rb4Ag3F10 (I4/mmm) -1.982, +228
RbAg4Br7 (Imm2) -0.583, +228
AgF (Fm-3m) -0.996, +229
AgF (P21/m) -0.996, +229
Rb2AgBr4 (P4/mmm) -1.232, +230
Cs4Ag3F10 (C2/m) -1.973, +230
Ag5Br7 (P-1) -0.306, +233
Rb4Ag3Br10 (I4/mmm) -1.079, +233
Ag5Br2F4 (P-1) -0.822, +237
Ag6F5 (C2/m) -0.874, +240
CsAgF3 (Pm-3m) -1.877, +241
Ag4Br4F (I-42m) -0.441, +242
RbAgF3 (I4/mcm) -1.881, +243
RbAgF3 (Cmmm) -1.881, +243
Ag4Br3F2 (C2/c) -0.607, +245
RbAgBr3 (C2/m) -0.962, +246
RbAgBr3 (P4mm) -0.960, +248
RbAgBr3 (Pm-3m) -0.960, +248
RbAgBr3 (R-3c) -0.960, +248
Ag3Br3F (Cmcm) -0.497, +249
Ag8BrF6 (R-3) -0.785, +256
RbAgF3 (Pm-3m) -1.864, +260
CsAg7Br12 (Im-3) -0.457, +260
Cs2RbAgF6 (Fm-3m) -2.181, +264
RbAg2F4 (P21/m) -1.603, +265
CsAg2F4 (I41/a) -1.598, +265
Ag4F3 (Amm2) -0.783, +267
CsAg3Br6 (P1) -0.611, +268
Ag2Br3 (Cm) -0.286, +268
Rb4AgBr7 (C2/m) -1.359, +270
Ag5Br5F2 (P-1) -0.523, +270
CsBrF (I4/mmm) -1.933, +271
CsAg2F4 (P-1) -1.592, +271
RbAg2F4 (I41/a) -1.594, +273
RbAg7Br12 (Im-3) -0.445, +273
Cs4Rb3F8 (C2/m) -2.549, +275
Ag2Br3 (C2/c) -0.279, +275
Ag4Br2F3 (C2/c) -0.744, +278
Cs3AgF6 (P21/c) -2.160, +281
Ag3Br2F2 (C2/m) -0.683, +281
RbAg3Br6 (P1) -0.593, +288
Ag2Br3 (R-3c) -0.265, +289
Ag3Br5 (P-1) -0.285, +292
RbBrF (I4/mmm) -1.921, +293
Rb3AgF6 (P21/c) -2.150, +301
Cs2Ag3Br8 (P4/mmm) -0.765, +302
Ag5Br8 (C2/m) -0.256, +312
Cs2AgF5 (Pna21) -2.028, +313
Cs4Ag3F12 (Im-3) -1.908, +322
CsBr2 (P-1) -1.363, +332
Ag5BrF5 (C2/m) -0.864, +334
Cs4RbF6 (R-3c) -2.477, +334
Cs6AgBr5 (C2/m) -1.667, +337
Ag4BrF4 (I4/m) -0.854, +338
Rb2Ag3Br8 (P4/mmm) -0.727, +345
CsAg5F8 (C2/m) -1.282, +350
Ag2Br2F (Pnma) -0.510, +350
Cs6F5 (C2/m) -2.528, +352
RbAg5F8 (C2/m) -1.281, +353
CsAg3F6 (P1) -1.439, +355
Ag4BrF4 (C2/m) -0.836, +356
Cs6Br5 (C2/m) -1.829, +357
Ag5F6 (C2/m) -0.974, +362
Cs2Rb3F6 (C2/m) -2.454, +362
Cs2Ag3F8 (P4/mmm) -1.643, +363
Rb2Ag3F8 (P4/mmm) -1.642, +369
Ag3BrF3 (C2/m) -0.813, +369
Ag3F4 (I-42d) -1.030, +370
Rb2AgF5 (P4/mmm) -1.972, +377
Rb5F6 (C2/m) -2.440, +382
Ag5Br2F5 (P-1) -0.787, +388
Ag5F7 (P-1) -1.040, +389
RbAg3F6 (Cmmm) -1.404, +393
Rb6AgBr5 (C2/m) -1.624, +395
Cs5AgBr4 (I4/mmm) -1.592, +396
Ag4Br5F2 (P-1) -0.465, +400
Ag2BrF2 (Immm) -0.764, +401
Rb3Ag4F12 (Im-3m) -1.663, +401
CsAg7F12 (Im-3) -1.228, +404
Ag2BrF2 (C2/m) -0.756, +408
Cs4Ag3F12 (Im-3) -1.819, +411
Rb4Ag3F12 (Im-3) -1.822, +414
RbAgBr4 (P21/c) -0.746, +415
Ag6BrF7 (R3) -0.874, +417
Rb6Br5 (C2/m) -1.783, +420
CsAg2F5 (I4/mmm) -1.515, +421
AgBr2 (C2/m) -0.193, +423
RbAg2F5 (I4/mmm) -1.516, +424
Ag4BrF5 (Pmmn) -0.892, +426
CsBr3 (Pnma) -1.074, +429
CsBr2F (P4/mmm) -1.454, +430
Cs2AgBr7 (I4/mmm) -0.864, +431
Cs3Rb2Br4 (P-3m1) -1.781, +435
Rb2Ag17 (R-3m) 0.092, +436
CsAgF4 (P21/c) -1.736, +437
CsAgF4 (Immm) -1.733, +440
CsBrF2 (R-3m) -1.823, +442
CsAgF4 (C2/c) -1.730, +443
Cs4RbBr4 (I4/m) -1.769, +443
Cs3AgF7 (P4/mbm) -1.996, +446
Ag3F4 (P63/m) -0.952, +448
RbAg2Br6 (C2/m) -0.527, +452
RbAgF4 (P21/c) -1.725, +454
Cs3BrF6 (P21/c) -2.079, +455
Rb5AgBr4 (I4/mmm) -1.549, +455
CsAgF4 (I4/mcm) -1.718, +455
RbAgF4 (Ibam) -1.723, +456
RbAgF4 (I4/mcm) -1.723, +456
Cs3F4 (I4/mmm) -2.331, +456
RbBrF2 (R-3m) -1.812, +461
RbBr2 (I4/mmm) -1.244, +461
RbBr2F (P4/mmm) -1.430, +461
Ag2F3 (R-3c) -1.008, +462
Cs3Ag2F9 (P-3m1) -1.806, +463
Rb3BrF6 (P21/c) -2.072, +472
CsRb4Br4 (C2/m) -1.751, +472
RbBr3 (Pnma) -1.035, +475
Rb3AgF7 (P4/mbm) -1.971, +479
Cs4AgBr3 (Cmmm) -1.480, +485
Ag3BrF4 (C2/c) -0.847, +494
CsAg2F6 (R-3) -1.490, +503
Ag4Br2F5 (P-1) -0.776, +506
Ag3F5 (C2/m) -1.012, +519
Ag5F8 (C2/m) -0.986, +522
CsBr4 (P21/c) -0.863, +524
AgBr3 (R-3m) -0.166, +527
Rb4AgBr3 (Cmmm) -1.434, +546
AgBrF (C2/c) -0.578, +547
Cs2AgF6 (Fm-3m) -1.806, +548
Ag2F3 (R-3c) -0.922, +548
Cs2Rb2Br3 (C2/m) -1.692, +563
CsRbAgF6 (Cm) -1.794, +563
Rb2AgF6 (C2/m) -1.792, +568
Rb4Br3 (R-3m) -1.692, +572
AgF2 (Pbca) -1.061, +573
Rb2AgF6 (Fm-3m) -1.784, +576
AgF2 (P21/c) -1.057, +576
CsRbF3 (Cm) -2.192, +580
Rb2F3 (Cmc21) -2.183, +594
RbAg2F6 (P4/mmm) -1.401, +596
RbBr4 (P1) -0.793, +600
Ag3BrF5 (C2/m) -0.846, +618
RbAg5 (P6/mmm) 0.093, +638
CsAg2F7 (C2/c) -1.398, +641
AgBr4 (C2/m) -0.090, +649
RbAg2F7 (C2/c) -1.384, +658
Rb3F5 (Fdd2) -2.092, +665
CsBrF4 (Immm) -1.633, +694
CsBrF4 (C2/c) -1.622, +705
RbBrF4 (I4/mcm) -1.620, +712
Rb3AgF8 (P63mc) -1.738, +713
RbBrF4 (Immm) -1.610, +722
CsAg3F9 (P6/mmm) -1.223, +722
Rb2Br3F6 (C2/c) -1.449, +734
AgBr7 (P-1) -0.070, +738
RbBr7 (Cmcm) -0.476, +741
Cs2BrF6 (C2/m) -1.711, +744
RbAg3F9 (P6/mmm) -1.191, +757
Rb2BrF6 (C2/m) -1.696, +767
Ag2F5 (P-1) -0.960, +790
CsAgF5 (C2/m) -1.417, +796
RbAg4F12 (Im-3m) -1.111, +811
Ag2Br13 (P-1) 0.016, +817
Cs2BrF7 (C2/c) -1.634, +821
RbBrF4 (I4/mcm) -1.511, +821
RbAgF5 (P4/mmm) -1.395, +822
CsAg4F12 (Im-3m) -1.090, +830
Rb2BrF7 (C2/c) -1.620, +842
Ag3F8 (P21/c) -0.938, +844
CsF2 (I4/mmm) -1.851, +862
Rb2AgF7 (Fm-3m) -1.488, +881
RbF2 (I4/mmm) -1.837, +886
Cs2AgBr (Cmcm) -0.954, +895
Cs2AgF8 (C2/m) -1.456, +915
CsBr2F7 (P21/c) -1.305, +919
Br2 (Cmce) 0.000, +924
CsRbF4 (C2/c) -1.793, +925
RbBr2F7 (P21/c) -1.293, +934
Rb2AgF8 (C2/m) -1.435, +941
CsBrF6 (R-3) -1.402, +956
RbAg3 (R-3m) 0.146, +963
RbAg2F8 (C2/m) -1.114, +966
RbBrF6 (R-3) -1.388, +974
Br2 (Fddd) 0.056, +980
AgF3 (P6122) -0.856, +982
CsAgF6 (R-3m) -1.244, +998
AgBrF5 (P-1) -0.869, +1014
RbAgF6 (R-3m) -1.231, +1016
AgF3 (R-3c) -0.761, +1077
Cs3Ag7 (Cmmm) 0.115, +1086
Br3F (P-1) -0.219, +1086
Cs2RbAg7 (Cmmm) 0.115, +1089
CsRb2Ag7 (Amm2) 0.123, +1100
Rb3Ag7 (Cmmm) 0.128, +1109
AgBrF6 (P21) -0.826, +1127
Br2 (Immm) 0.234, +1158
CsBr2F11 (Ibam) -1.124, +1164
Cs2Br (Cmcm) -1.297, +1169
RbBr2F11 (Ibam) -1.120, +1171
BrF (P212121) -0.476, +1211
CsAg2 (C2/m) 0.150, +1229
CsF3 (Pnma) -1.414, +1233
CsF3 (P212121) -1.408, +1239
CsF3 (P21) -1.408, +1239
RbAg2 (I4/mcm) 0.153, +1242
RbF3 (P212121) -1.395, +1260
RbF3 (P21) -1.394, +1261
BrF3 (Pnma) -0.790, +1279
BrF3 (Cmc21) -0.786, +1282
BrF3 (P21/c) -0.779, +1290
BrF3 (P21/c) -0.778, +1291
BrF2 (P1) -0.626, +1316
Br2F5 (P-1) -0.694, +1321
CsF3 (P212121) -1.309, +1338
Cs8RbBr4 (I4/m) -1.186, +1342
RbF3 (P212121) -1.298, +1357
BrF5 (P-1) -0.819, +1377
Cs3AgF (Pm-3m) -1.053, +1379
BrF5 (Cmc21) -0.815, +1382
Cs2Ag3 (C2/m) 0.094, +1389
Rb2Ag3 (Immm) 0.120, +1427
RbF3 (Cmcm) -1.198, +1457
CsF4 (P21/c) -1.102, +1506
Cs6Rb2Br3 (R-3m) -1.095, +1517
RbF4 (P1) -1.087, +1527
RbF4 (P4/mbm) -1.061, +1553
BrF6 (Pnma) -0.640, +1592
Cs5Ag6 (Cmmm) 0.126, +1598
BrF7 (Aea2) -0.589, +1671
Br2 (Pm-3m) 0.758, +1682
Cs2RbBr (R3m) -0.971, +1696
CsF5 (P21/m) -0.882, +1699
RbF5 (C2/c) -0.881, +1706
CsAg (R-3m) 0.108, +1727
CsRbAg2 (Pmc21) 0.131, +1757
RbAg (R-3m) 0.140, +1774
Rb2F13 (P-1) -0.693, +1866
Cs4Ag3 (P-3) 0.114, +1964
Cs3RbBr (Pm-3m) -0.765, +2016
Cs4Br (Pm-3m) -0.748, +2026
Cs2RbAg2 (Cmmm) 0.111, +2060
Cs5RbAg4 (C2/m) 0.125, +2070
Cs3Ag2 (R-3c) 0.150, +2092
Cs5Ag3 (I4/mcm) 0.089, +2112
Cs3Rb2Br (Cmmm) -0.627, +2235
Cs2Ag (C2/m) 0.082, +2240
CsRbAg (P21/m) 0.095, +2263
CsRb3Ag2 (C2/m) 0.098, +2271
Cs4Rb2Br (C2/m) -0.527, +2389
F2 (C2/c) 0.000, +2450
F2 (Cmce) 0.001, +2451
F2 (C2/m) 0.002, +2452
Cs6RbBr (R-3m) -0.458, +2494
Cs3Rb3Ag2 (C2/m) 0.088, +2528
Cs6Rb2F (R3m) -0.574, +2583
Cs12Rb5F2 (C2/m) -0.551, +2611
Cs6Rb3F (Cmc21) -0.538, +2629
Cs12Rb5Br2 (C2/m) -0.370, +2632
Cs5Rb4Br (I4/mmm) -0.380, +2638
Cs6Rb3Br (Cmcm) -0.371, +2644
Cs7Rb2Br (C2/c) -0.350, +2662
Cs3RbAg (P21/m) 0.069, +2665
Cs8Rb2Br (Immm) -0.327, +2705

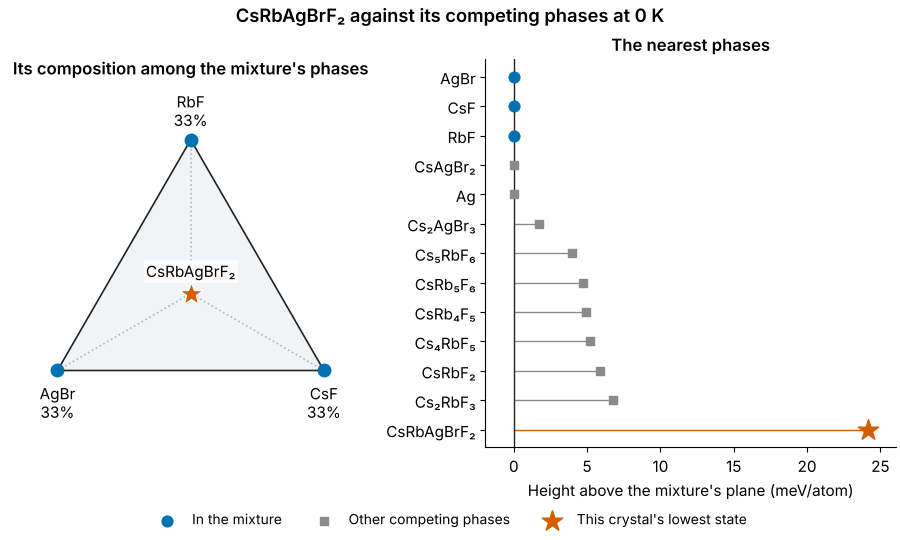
At 0 K the lowest state of CsRbAgBrF2 lies 24.1 meV/atom above the lowest mixture of the competing phases that were tried, which by shares of the atoms is 33% AgBr, 33% CsF and 33% RbF. On the right, the lowest form of each nearby phase is set against a plane through the mixture's energies. With fewer phases than elements that plane isn't unique, so the other phases' heights depend on its choice.

## The polymorphs against temperature

A polymorph is one ordered structure, or one framework with all its orderings, and states of nearly the same structure count as one. Its free energy is its static energy, with the free energy of its own orderings if it has any, plus harmonic vibrations, which for a framework are interpolated between those of up to three orderings. The symmetry copies of a framework's lowest ordering don't count as entropy in it. Polymorphs don't mix: at each temperature the crystal takes the one of lowest free energy. The harmonic estimate flatters floppy frameworks, above all when hot, and knows nothing of melting. Orderings are worked out for only a few frameworks at most, so any other polymorph has no entropy of mixing, and its free energy is an upper bound.

In this potential, at 100, 200, 300, 450, 600, 750 and 900 K CsRbAgBrF2 is unstable, and would split into AgBr, CsF and RbF. The products are the lowest mixture of the competing phases at each temperature, as ordered harmonic solids or ideal gases at 1 bar. There are no liquids, so a temperature at which a gas appears is rough. They form no solid solutions, which flatters a hot crystal. Nothing here says how fast it would split.

